# The search for the structures of LiLaYGe3Se9Cl

The nominal charges in LiLaYGe3Se9Cl are Li +1, La +3, Y +3, Ge +4, Se -2 and Cl -1. A search relaxed 34145 starts, in cells of up to 64 atoms, and found 3362 distinct states, numbered from the lowest. These energies come from a learned interatomic potential, not from DFT, and are for static structures at zero pressure. They are in meV per atom above the lowest state. A structure is given by its space group, its conventional cell in Å and degrees, and one atom of each site, with its Wyckoff position and fractional coordinates. Wave vectors and meshes refer to the primitive cell that was calculated, which isn't always the one printed. An atom's neighbours are those within 1.2 times the distance of its nearest, with each distance scaled by the two atoms' covalent radii, and any within the sum of those radii.

## The course of the search

Of the states, 96 lie within 5 meV/atom of the lowest, 307 within 10, 1113 within 25, 1667 within 50 and 2156 within 100. After the first search, 3 more lineages each began from starts of their own, and then all were merged. Before the merger the first search ended at +13.3 meV/atom, and the others at 0.0, +14.6 and +13.5. No start reached the lowest state directly: it came from changing or reordering another, so a lower state may well exist. Within 50 meV/atom of it, starts reached 1665 states, 1052 of them only once and 157 twice. By the Chao1 estimate about 3499 more in that range were missed.

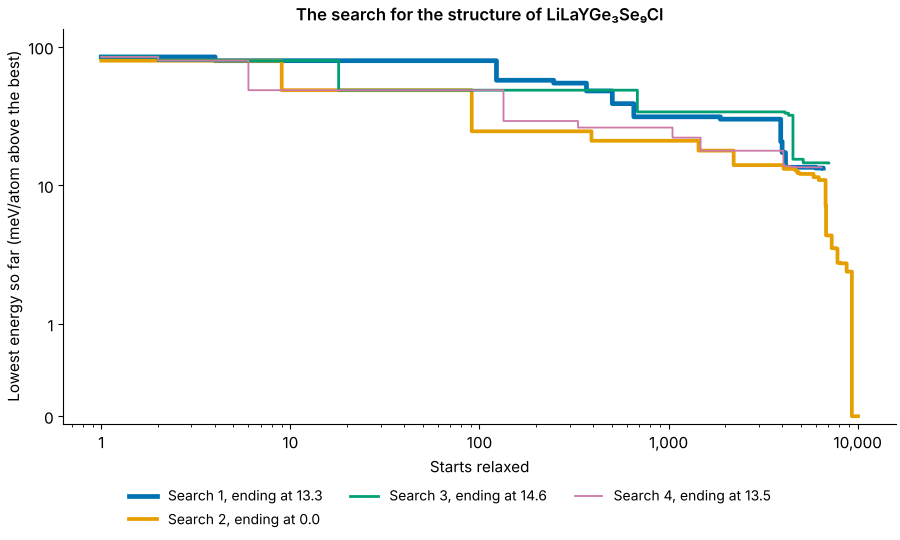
The lowest energy against the number of starts in 4 independent searches, which ended at 13.3, 0.0, 14.6 and 13.5 meV/atom above the lowest state. They were then merged, and 3,960 more starts, not shown, found nothing lower. The energy axis is linear up to 1 meV/atom and logarithmic above.

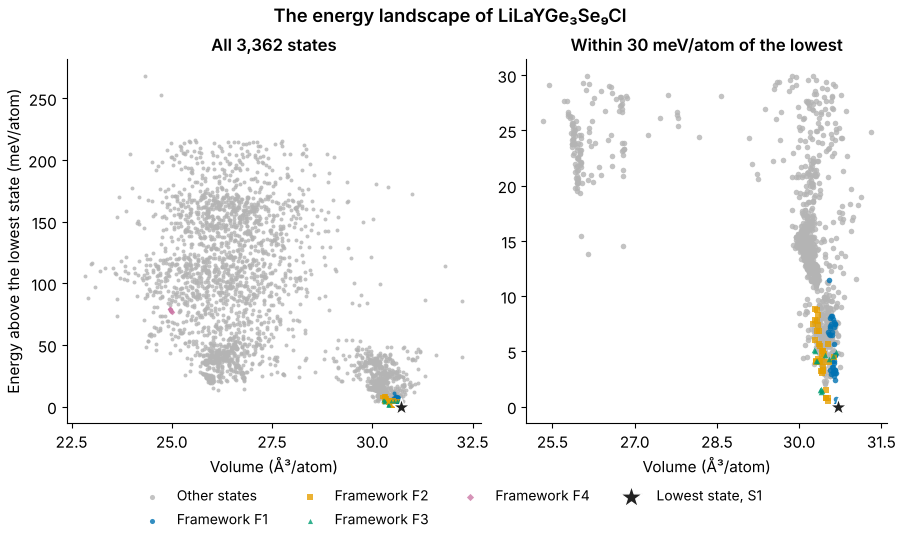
The energy and volume of the 3,362 states that the search relaxed fully, of which 1,229 lie within 30 meV/atom of the lowest. The lowest, S1, has space group P1 and 30.70 Å³/atom. Only the lower starts were followed to the end, so high states are under-counted. A framework's colour marks any state that loosely matches its geometry, in a cell of any size.

## The low-lying structures

S1, with 64 atoms in the cell that was calculated:
P1; a 12.090, b 12.206, c 15.150, α 90.0, β 90.0, γ 61.5
Li 0.019 0.046 0.328
Li 0.752 0.139 0.424
Li 0.406 0.266 0.424
Li 0.020 0.046 0.519
La 0.334 0.358 0.661
La 0.978 0.793 0.424
La 0.334 0.358 0.187
La 0.334 0.354 0.924
Y 0.654 0.692 0.676
Y 0.650 0.679 0.424
Y 0.654 0.692 0.173
Y 0.657 0.692 0.924
Ge 0.016 0.518 0.547
Ge 0.016 0.518 0.302
Ge 0.484 0.998 0.551
Ge 0.484 0.998 0.297
Ge 0.541 0.470 0.799
Ge 0.548 0.468 0.548
Ge 0.014 0.525 0.050
Ge 0.014 0.525 0.798
Ge 0.484 0.998 0.050
Ge 0.484 0.998 0.799
Ge 0.548 0.468 0.300
Ge 0.541 0.470 0.050
Se 0.624 0.967 0.173
Se 0.020 0.393 0.424
Se 0.411 0.585 0.924
Se 0.414 0.584 0.672
Se 0.043 0.388 0.175
Se 0.622 0.969 0.424
Se 0.826 0.708 0.302
Se 0.826 0.708 0.546
Se 0.170 0.578 0.543
Se 0.183 0.563 0.796
Se 0.564 0.273 0.302
Se 0.564 0.272 0.546
Se 0.731 0.485 0.293
Se 0.731 0.484 0.555
Se 0.455 0.822 0.551
Se 0.455 0.822 0.800
Se 0.300 0.180 0.307
Se 0.300 0.180 0.542
Se 0.624 0.967 0.675
Se 0.040 0.391 0.924
Se 0.437 0.600 0.424
Se 0.414 0.584 0.177
Se 0.043 0.388 0.673
Se 0.621 0.970 0.924
Se 0.828 0.714 0.798
Se 0.828 0.714 0.051
Se 0.183 0.563 0.052
Se 0.170 0.578 0.305
Se 0.551 0.277 0.796
Se 0.551 0.277 0.053
Se 0.723 0.489 0.800
Se 0.723 0.489 0.049
Se 0.455 0.822 0.048
Se 0.456 0.822 0.298
Se 0.298 0.182 0.794
Se 0.298 0.182 0.054
Cl 0.906 0.201 0.424
Cl 0.153 0.884 0.424
Cl 0.874 0.980 0.549
Cl 0.874 0.980 0.298
Li has 3 to 5 Se/Cl at 2.25–2.77 Å; La has 7 or 8 Se/Cl at 2.77–3.37 Å; Y has 7 or 8 Se at 2.87–3.38 Å; Ge has 4 Se at 2.28–2.46 Å.
Volume 30.70 Å³/atom. Energy 0.0 meV/atom.
By those neighbours, the Li polyhedra share edges with one another and form isolated groups; the La polyhedra share corners and faces with one another and form chains; the Y polyhedra share faces with one another and form chains; the Ge polyhedra share corners with one another and form chains. All the bonds between cations and anions together form a three-dimensional network.

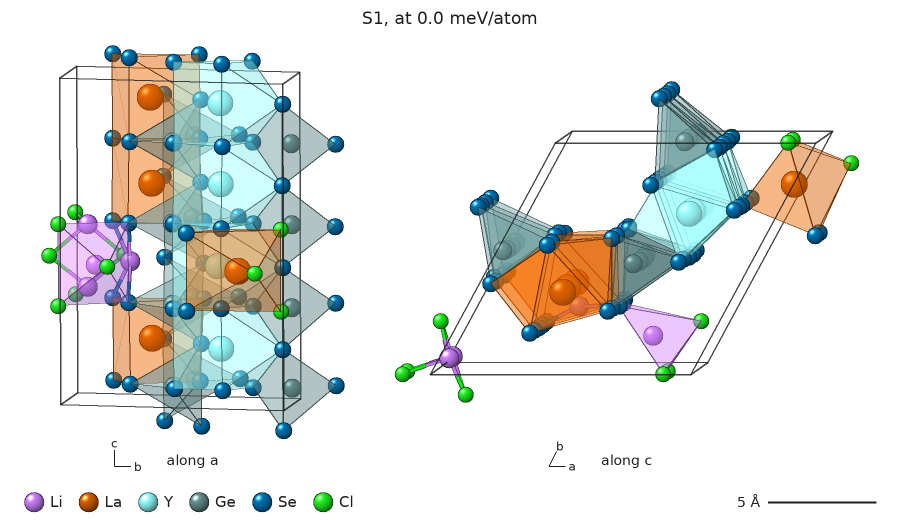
S1, at 0.0 meV/atom, seen along a (left) and along c (right), with its conventional cell outlined. Polyhedra are drawn round Li, La, Y and Ge where four to nine neighbours enclose it.

S2, with 64 atoms in the cell that was calculated:
P1; a 12.099, b 12.197, c 15.185, α 90.0, β 90.0, γ 61.2
Li 0.022 0.045 0.327
Li 0.752 0.141 0.423
Li 0.400 0.272 0.424
Li 0.023 0.046 0.517
La 0.333 0.357 0.664
La 0.666 0.667 0.424
La 0.978 0.793 0.423
La 0.333 0.357 0.183
Y 0.652 0.694 0.677
Y 0.328 0.360 0.924
Y 0.652 0.694 0.170
Y 0.653 0.696 0.924
Ge 0.015 0.522 0.548
Ge 0.015 0.521 0.299
Ge 0.481 0.998 0.551
Ge 0.481 0.998 0.297
Ge 0.535 0.475 0.800
Ge 0.547 0.466 0.550
Ge 0.012 0.524 0.048
Ge 0.012 0.524 0.799
Ge 0.483 0.002 0.048
Ge 0.483 0.002 0.799
Ge 0.547 0.467 0.297
Ge 0.534 0.475 0.047
Se 0.620 0.971 0.172
Se 0.994 0.411 0.424
Se 0.403 0.592 0.924
Se 0.409 0.586 0.671
Se 0.042 0.388 0.175
Se 0.620 0.970 0.424
Se 0.830 0.715 0.292
Se 0.830 0.715 0.555
Se 0.175 0.573 0.541
Se 0.183 0.558 0.800
Se 0.563 0.272 0.301
Se 0.563 0.271 0.546
Se 0.734 0.474 0.281
Se 0.734 0.474 0.566
Se 0.454 0.822 0.552
Se 0.451 0.828 0.800
Se 0.296 0.181 0.305
Se 0.296 0.181 0.542
Se 0.620 0.971 0.675
Se 0.040 0.388 0.924
Se 0.440 0.596 0.424
Se 0.409 0.586 0.176
Se 0.042 0.388 0.673
Se 0.623 0.968 0.924
Se 0.826 0.714 0.799
Se 0.826 0.714 0.048
Se 0.183 0.558 0.047
Se 0.175 0.572 0.306
Se 0.540 0.283 0.802
Se 0.541 0.283 0.045
Se 0.718 0.492 0.802
Se 0.718 0.492 0.045
Se 0.451 0.828 0.047
Se 0.454 0.822 0.295
Se 0.298 0.190 0.801
Se 0.298 0.190 0.046
Cl 0.908 0.201 0.422
Cl 0.154 0.882 0.422
Cl 0.876 0.982 0.547
Cl 0.874 0.982 0.299
Li has 3 to 5 Se/Cl at 2.25–2.79 Å; La has 7 or 8 Se/Cl at 2.77–3.45 Å; Y has 7 or 8 Se at 2.86–3.36 Å; Ge has 4 Se at 2.28–2.47 Å.
Volume 30.69 Å³/atom. Energy +0.2 meV/atom.
By those neighbours, the Li polyhedra share edges with one another and form isolated groups; the La polyhedra share corners and edges with one another and form isolated groups; the Y polyhedra share faces with one another and form isolated groups; the Ge polyhedra share corners with one another and form chains. All the bonds between cations and anions together form a three-dimensional network.

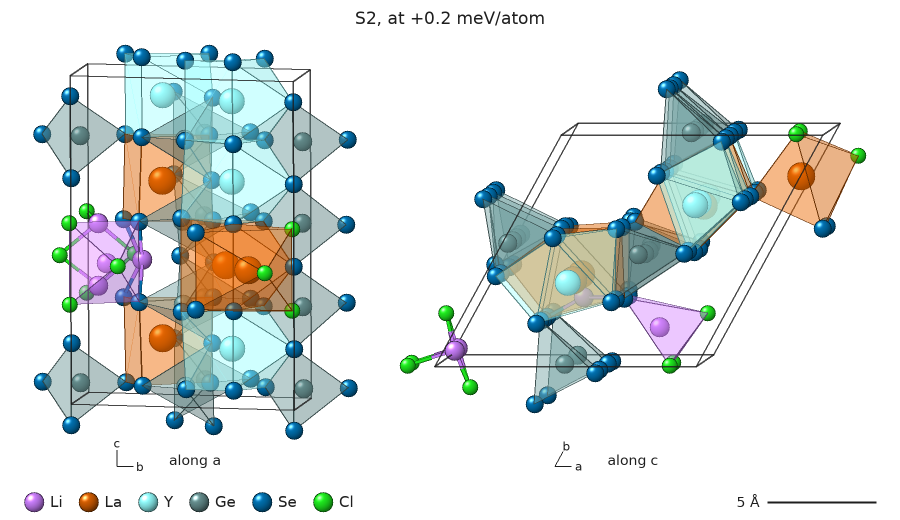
S2, at +0.2 meV/atom, seen along a (left) and along c (right), with its conventional cell outlined. Polyhedra are drawn round Li, La, Y and Ge where four to nine neighbours enclose it.

S3, with 64 atoms in the cell that was calculated:
P1; a 12.052, b 12.219, c 15.165, α 90.0, β 90.0, γ 61.5
Li 0.018 0.048 0.328
Li 0.750 0.141 0.425
Li 0.407 0.264 0.425
Li 0.019 0.048 0.519
La 0.331 0.360 0.664
La 0.977 0.795 0.425
La 0.331 0.360 0.186
La 0.652 0.684 0.925
Y 0.651 0.693 0.674
Y 0.647 0.682 0.425
Y 0.323 0.350 0.925
Y 0.651 0.693 0.176
Ge 0.013 0.521 0.547
Ge 0.013 0.521 0.303
Ge 0.482 0.999 0.552
Ge 0.482 0.000 0.298
Ge 0.538 0.472 0.799
Ge 0.546 0.469 0.549
Ge 0.013 0.526 0.051
Ge 0.013 0.527 0.799
Ge 0.481 0.000 0.051
Ge 0.482 0.000 0.799
Ge 0.546 0.470 0.301
Ge 0.538 0.472 0.051
Se 0.622 0.970 0.174
Se 0.019 0.395 0.425
Se 0.424 0.602 0.925
Se 0.412 0.587 0.672
Se 0.042 0.390 0.176
Se 0.619 0.973 0.425
Se 0.823 0.711 0.303
Se 0.823 0.711 0.547
Se 0.168 0.582 0.546
Se 0.189 0.555 0.804
Se 0.563 0.274 0.301
Se 0.563 0.274 0.549
Se 0.729 0.486 0.297
Se 0.730 0.486 0.553
Se 0.452 0.825 0.550
Se 0.445 0.830 0.794
Se 0.297 0.182 0.306
Se 0.297 0.181 0.544
Se 0.622 0.970 0.676
Se 0.035 0.393 0.925
Se 0.433 0.601 0.425
Se 0.411 0.587 0.178
Se 0.042 0.390 0.674
Se 0.618 0.970 0.925
Se 0.829 0.715 0.793
Se 0.829 0.715 0.057
Se 0.189 0.555 0.046
Se 0.168 0.582 0.304
Se 0.535 0.285 0.805
Se 0.535 0.285 0.045
Se 0.727 0.477 0.791
Se 0.727 0.477 0.059
Se 0.444 0.830 0.056
Se 0.452 0.825 0.300
Se 0.295 0.187 0.799
Se 0.295 0.187 0.051
Cl 0.905 0.203 0.424
Cl 0.152 0.886 0.424
Cl 0.873 0.982 0.550
Cl 0.873 0.981 0.299
Li has 3 to 5 Se/Cl at 2.25–2.78 Å; La has 7 or 8 Se/Cl at 2.77–3.34 Å; Y has 7 or 8 Se at 2.86–3.40 Å; Ge has 4 Se at 2.28–2.46 Å.
Volume 30.68 Å³/atom. Energy +0.3 meV/atom.
By those neighbours, the Li polyhedra share edges with one another and form isolated groups; the La polyhedra share corners with one another and form isolated groups; the Y polyhedra share faces with one another and form isolated groups; the Ge polyhedra share corners with one another and form chains. All the bonds between cations and anions together form a three-dimensional network.

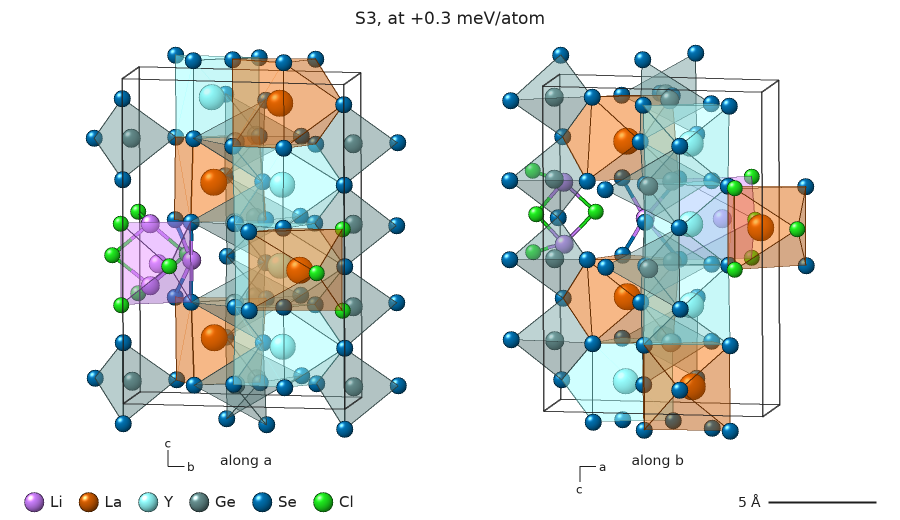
S3, at +0.3 meV/atom, seen along a (left) and along b (right), with its conventional cell outlined. Polyhedra are drawn round Li, La, Y and Ge where four to nine neighbours enclose it.

S4, with 64 atoms in the cell that was calculated:
P1; a 12.084, b 12.098, c 15.143, α 89.9, β 89.7, γ 61.9
Li 0.036 0.910 0.716
Li 0.871 0.185 0.655
Li 0.751 0.585 0.565
Li 0.934 0.958 0.537
La 0.640 0.674 0.328
La 0.204 0.027 0.572
La 0.649 0.668 0.801
La 0.649 0.673 0.064
Y 0.314 0.344 0.065
Y 0.313 0.350 0.314
Y 0.323 0.356 0.564
Y 0.314 0.347 0.816
Ge 0.476 0.990 0.189
Ge 0.479 0.992 0.440
Ge 0.008 0.520 0.693
Ge 0.007 0.519 0.940
Ge 0.534 0.463 0.190
Ge 0.540 0.455 0.439
Ge 0.493 0.988 0.685
Ge 0.479 0.989 0.937
Ge 0.005 0.520 0.191
Ge 0.007 0.521 0.438
Ge 0.540 0.453 0.688
Ge 0.535 0.463 0.939
Se 0.037 0.380 0.816
Se 0.612 0.963 0.314
Se 0.419 0.592 0.064
Se 0.417 0.588 0.317
Se 0.613 0.986 0.558
Se 0.038 0.382 0.566
Se 0.288 0.181 0.443
Se 0.288 0.176 0.192
Se 0.412 0.842 0.443
Se 0.436 0.822 0.192
Se 0.740 0.431 0.687
Se 0.733 0.444 0.440
Se 0.523 0.272 0.434
Se 0.518 0.280 0.188
Se 0.185 0.548 0.694
Se 0.184 0.549 0.438
Se 0.824 0.707 0.934
Se 0.827 0.702 0.681
Se 0.036 0.381 0.315
Se 0.620 0.962 0.813
Se 0.410 0.565 0.565
Se 0.423 0.588 0.811
Se 0.612 0.965 0.063
Se 0.032 0.384 0.065
Se 0.289 0.174 0.938
Se 0.300 0.176 0.686
Se 0.441 0.820 0.934
Se 0.434 0.832 0.680
Se 0.727 0.457 0.193
Se 0.730 0.454 0.936
Se 0.518 0.280 0.939
Se 0.521 0.272 0.694
Se 0.184 0.547 0.188
Se 0.186 0.546 0.941
Se 0.825 0.705 0.447
Se 0.822 0.707 0.195
Cl 0.834 0.013 0.670
Cl 0.141 0.832 0.581
Cl 0.964 0.132 0.502
Cl 0.069 0.084 0.731
Li has 3 or 4 Se/Cl at 2.26–2.69 Å; La has 7 or 8 Se/Cl at 2.78–3.41 Å; Y has 7 or 8 Se at 2.87–3.30 Å; Ge has 4 Se at 2.27–2.48 Å.
Volume 30.52 Å³/atom. Energy +0.5 meV/atom.
By those neighbours, the Li polyhedra share corners and edges with one another and form isolated groups; the La polyhedra share corners and faces with one another and form chains; the Y polyhedra share faces with one another and form chains; the Ge polyhedra share corners with one another and form chains. All the bonds between cations and anions together form a three-dimensional network.

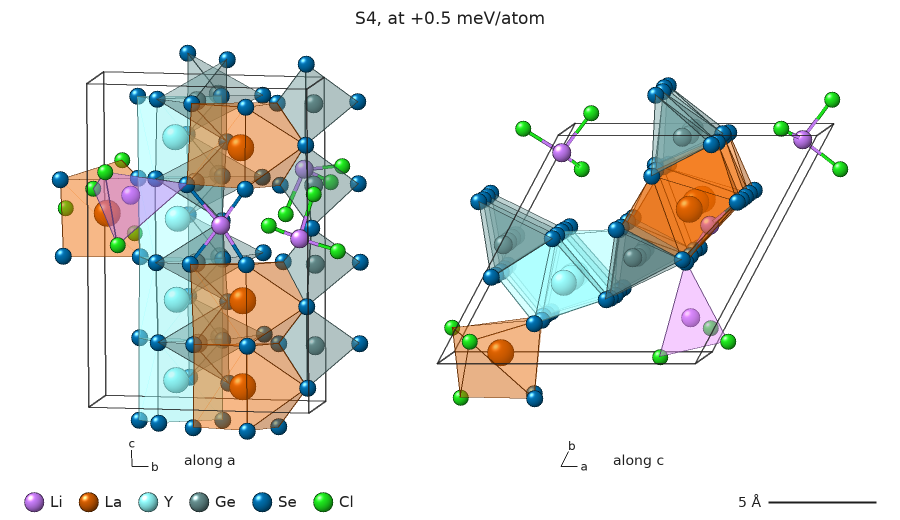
S4, at +0.5 meV/atom, seen along a (left) and along c (right), with its conventional cell outlined. Polyhedra are drawn round Li, La, Y and Ge where four to nine neighbours enclose it.

S5, with 64 atoms in the cell that was calculated:
P1; a 12.032, b 12.229, c 15.167, α 89.9, β 89.9, γ 61.6
Li 0.024 0.042 0.320
Li 0.756 0.139 0.421
Li 0.408 0.263 0.424
Li 0.026 0.047 0.511
La 0.332 0.360 0.664
La 0.650 0.685 0.676
La 0.981 0.794 0.422
La 0.333 0.358 0.185
Y 0.650 0.680 0.423
Y 0.325 0.351 0.925
Y 0.654 0.693 0.174
Y 0.650 0.687 0.927
Ge 0.017 0.522 0.547
Ge 0.016 0.518 0.302
Ge 0.482 0.999 0.551
Ge 0.484 0.998 0.297
Ge 0.543 0.470 0.803
Ge 0.551 0.465 0.547
Ge 0.014 0.523 0.050
Ge 0.015 0.526 0.801
Ge 0.486 0.998 0.050
Ge 0.484 0.999 0.800
Ge 0.549 0.468 0.300
Ge 0.539 0.473 0.050
Se 0.625 0.969 0.173
Se 0.023 0.394 0.426
Se 0.422 0.602 0.925
Se 0.424 0.587 0.673
Se 0.044 0.387 0.176
Se 0.621 0.971 0.424
Se 0.826 0.709 0.301
Se 0.827 0.711 0.544
Se 0.172 0.582 0.546
Se 0.191 0.555 0.803
Se 0.566 0.273 0.301
Se 0.564 0.272 0.548
Se 0.732 0.486 0.293
Se 0.738 0.474 0.547
Se 0.447 0.828 0.544
Se 0.444 0.831 0.806
Se 0.299 0.179 0.306
Se 0.298 0.182 0.544
Se 0.622 0.970 0.675
Se 0.043 0.387 0.925
Se 0.436 0.598 0.424
Se 0.412 0.585 0.177
Se 0.041 0.393 0.674
Se 0.624 0.966 0.925
Se 0.829 0.713 0.805
Se 0.828 0.711 0.050
Se 0.189 0.554 0.046
Se 0.172 0.578 0.304
Se 0.537 0.284 0.804
Se 0.538 0.285 0.044
Se 0.732 0.474 0.807
Se 0.725 0.486 0.053
Se 0.451 0.826 0.052
Se 0.455 0.823 0.297
Se 0.298 0.186 0.799
Se 0.299 0.184 0.050
Cl 0.913 0.199 0.414
Cl 0.157 0.883 0.417
Cl 0.878 0.983 0.545
Cl 0.875 0.978 0.295
Li has 3 to 5 Se/Cl at 2.25–2.85 Å; La has 7 or 8 Se/Cl at 2.76–3.46 Å; Y has 7 or 8 Se at 2.86–3.42 Å; Ge has 4 Se at 2.28–2.47 Å.
Volume 30.67 Å³/atom. Energy +0.7 meV/atom.
By those neighbours, the Li polyhedra share edges with one another and form isolated groups; the La polyhedra share corners with one another and form chains; the Y polyhedra share faces with one another and form isolated groups; the Ge polyhedra share corners with one another and form chains. All the bonds between cations and anions together form a three-dimensional network.

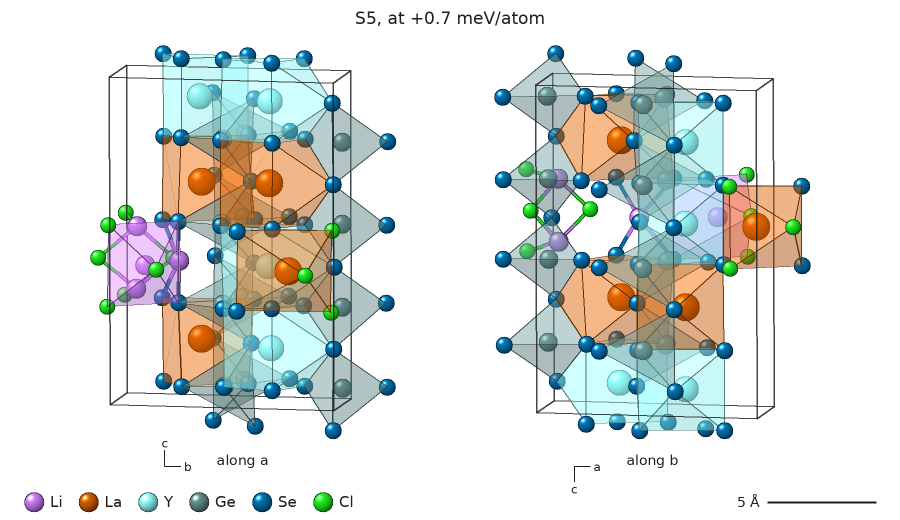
S5, at +0.7 meV/atom, seen along a (left) and along b (right), with its conventional cell outlined. Polyhedra are drawn round Li, La, Y and Ge where four to nine neighbours enclose it.

S6, with 64 atoms in the cell that was calculated:
P1; a 12.071, b 12.105, c 15.177, α 90.0, β 90.3, γ 118.3
Li 0.034 0.107 0.292
Li 0.869 0.822 0.341
Li 0.746 0.415 0.435
Li 0.930 0.042 0.469
La 0.639 0.326 0.674
La 0.201 0.978 0.428
La 0.647 0.334 0.195
La 0.333 0.663 0.436
Y 0.306 0.653 0.935
Y 0.308 0.651 0.689
Y 0.639 0.324 0.935
Y 0.309 0.653 0.181
Ge 0.473 0.009 0.812
Ge 0.470 0.008 0.562
Ge 0.005 0.480 0.307
Ge 0.000 0.482 0.059
Ge 0.526 0.532 0.812
Ge 0.539 0.545 0.563
Ge 0.486 0.014 0.312
Ge 0.477 0.011 0.062
Ge 0.998 0.480 0.810
Ge 0.004 0.477 0.561
Ge 0.539 0.549 0.309
Ge 0.528 0.533 0.059
Se 0.031 0.619 0.184
Se 0.607 0.036 0.685
Se 0.410 0.402 0.936
Se 0.413 0.409 0.683
Se 0.590 0.990 0.442
Se 0.032 0.616 0.433
Se 0.275 0.825 0.565
Se 0.283 0.824 0.810
Se 0.413 0.165 0.555
Se 0.438 0.180 0.812
Se 0.739 0.572 0.311
Se 0.732 0.555 0.561
Se 0.531 0.733 0.577
Se 0.512 0.717 0.814
Se 0.183 0.452 0.304
Se 0.182 0.452 0.564
Se 0.813 0.296 0.058
Se 0.822 0.297 0.317
Se 0.028 0.616 0.685
Se 0.617 0.039 0.186
Se 0.411 0.440 0.434
Se 0.419 0.409 0.188
Se 0.612 0.038 0.936
Se 0.030 0.620 0.934
Se 0.286 0.826 0.060
Se 0.290 0.830 0.304
Se 0.442 0.183 0.061
Se 0.436 0.175 0.321
Se 0.718 0.534 0.814
Se 0.721 0.538 0.056
Se 0.512 0.717 0.057
Se 0.528 0.734 0.294
Se 0.175 0.451 0.811
Se 0.176 0.452 0.058
Se 0.821 0.292 0.553
Se 0.811 0.294 0.812
Cl 0.832 0.994 0.335
Cl 0.139 0.172 0.429
Cl 0.959 0.866 0.495
Cl 0.068 0.933 0.268
Li has 3 to 5 Se/Cl at 2.27–3.13 Å; La has 7 or 8 Se/Cl at 2.77–3.41 Å; Y has 7 or 8 Se at 2.86–3.32 Å; Ge has 4 Se at 2.27–2.48 Å.
Volume 30.50 Å³/atom. Energy +0.7 meV/atom.
By those neighbours, the Li polyhedra share corners and edges with one another and form isolated groups; the La polyhedra share corners and edges with one another and form isolated groups; the Y polyhedra share faces with one another and form isolated groups; the Ge polyhedra share corners with one another and form chains. All the bonds between cations and anions together form a three-dimensional network.

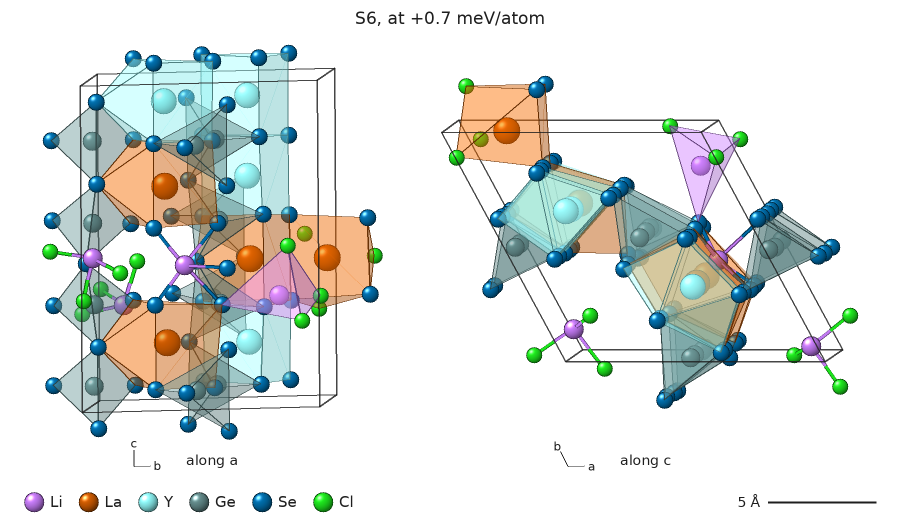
S6, at +0.7 meV/atom, seen along a (left) and along c (right), with its conventional cell outlined. Polyhedra are drawn round Li, La, Y and Ge where four to nine neighbours enclose it.

S7, with 64 atoms in the cell that was calculated:
P1; a 12.058, b 12.095, c 15.164, α 89.7, β 90.0, γ 61.9
Li 0.086 0.969 0.281
Li 0.811 0.130 0.345
Li 0.414 0.246 0.433
Li 0.042 0.066 0.462
La 0.321 0.360 0.671
La 0.647 0.677 0.684
La 0.973 0.796 0.424
La 0.328 0.351 0.194
Y 0.646 0.682 0.935
Y 0.317 0.349 0.933
Y 0.642 0.676 0.431
Y 0.651 0.687 0.181
Ge 0.008 0.524 0.811
Ge 0.007 0.524 0.556
Ge 0.478 0.992 0.305
Ge 0.480 0.994 0.057
Ge 0.537 0.464 0.812
Ge 0.545 0.456 0.556
Ge 0.009 0.509 0.312
Ge 0.008 0.519 0.060
Ge 0.477 0.996 0.808
Ge 0.475 0.993 0.559
Ge 0.545 0.460 0.309
Ge 0.533 0.467 0.058
Se 0.618 0.965 0.181
Se 0.032 0.392 0.683
Se 0.415 0.594 0.934
Se 0.421 0.583 0.682
Se 0.014 0.389 0.440
Se 0.614 0.964 0.431
Se 0.818 0.714 0.551
Se 0.822 0.711 0.813
Se 0.158 0.590 0.555
Se 0.183 0.556 0.812
Se 0.567 0.261 0.308
Se 0.552 0.265 0.560
Se 0.733 0.464 0.553
Se 0.727 0.467 0.817
Se 0.450 0.815 0.303
Se 0.442 0.819 0.553
Se 0.292 0.179 0.059
Se 0.295 0.173 0.315
Se 0.614 0.966 0.683
Se 0.037 0.380 0.185
Se 0.432 0.589 0.433
Se 0.407 0.577 0.186
Se 0.037 0.383 0.934
Se 0.617 0.963 0.933
Se 0.823 0.708 0.058
Se 0.821 0.701 0.310
Se 0.182 0.552 0.056
Se 0.166 0.568 0.315
Se 0.526 0.278 0.812
Se 0.531 0.277 0.053
Se 0.719 0.479 0.062
Se 0.726 0.480 0.302
Se 0.441 0.823 0.813
Se 0.448 0.818 0.059
Se 0.291 0.176 0.552
Se 0.291 0.182 0.807
Cl 0.982 0.169 0.329
Cl 0.167 0.860 0.414
Cl 0.867 0.035 0.496
Cl 0.912 0.935 0.267
Li has 3 to 5 Se/Cl at 2.26–3.12 Å; La has 7 or 8 Se/Cl at 2.78–3.43 Å; Y has 7 or 8 Se at 2.86–3.42 Å; Ge has 4 Se at 2.27–2.48 Å.
Volume 30.49 Å³/atom. Energy +0.8 meV/atom.
By those neighbours, the Li polyhedra share corners and edges with one another and form isolated groups; the La polyhedra share corners with one another and form chains; the Y polyhedra share faces with one another and form isolated groups; the Ge polyhedra share corners with one another and form chains. All the bonds between cations and anions together form a three-dimensional network.

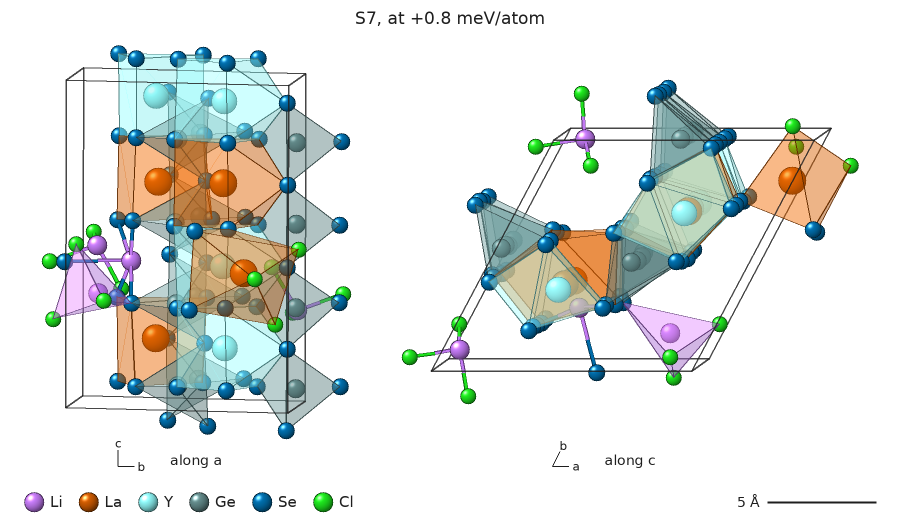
S7, at +0.8 meV/atom, seen along a (left) and along c (right), with its conventional cell outlined. Polyhedra are drawn round Li, La, Y and Ge where four to nine neighbours enclose it.

S8, with 64 atoms in the cell that was calculated:
P1; a 12.065, b 12.104, c 15.158, α 89.6, β 89.9, γ 62.0
Li 0.085 0.980 0.281
Li 0.811 0.142 0.345
Li 0.418 0.258 0.432
Li 0.042 0.078 0.461
La 0.322 0.373 0.670
La 0.971 0.809 0.425
La 0.328 0.365 0.193
La 0.650 0.689 0.931
Y 0.648 0.697 0.680
Y 0.641 0.691 0.432
Y 0.317 0.359 0.932
Y 0.650 0.698 0.182
Ge 0.006 0.535 0.556
Ge 0.009 0.521 0.311
Ge 0.477 0.005 0.558
Ge 0.479 0.004 0.303
Ge 0.535 0.478 0.806
Ge 0.543 0.472 0.557
Ge 0.010 0.533 0.059
Ge 0.009 0.536 0.807
Ge 0.478 0.007 0.057
Ge 0.477 0.008 0.805
Ge 0.545 0.473 0.309
Ge 0.535 0.477 0.058
Se 0.618 0.977 0.180
Se 0.013 0.400 0.438
Se 0.421 0.608 0.932
Se 0.411 0.596 0.680
Se 0.038 0.392 0.184
Se 0.616 0.976 0.430
Se 0.821 0.714 0.311
Se 0.816 0.725 0.553
Se 0.156 0.602 0.554
Se 0.184 0.567 0.812
Se 0.567 0.274 0.307
Se 0.555 0.279 0.559
Se 0.727 0.492 0.305
Se 0.727 0.489 0.559
Se 0.448 0.829 0.557
Se 0.443 0.835 0.801
Se 0.296 0.186 0.315
Se 0.293 0.187 0.550
Se 0.617 0.977 0.681
Se 0.031 0.400 0.933
Se 0.432 0.602 0.432
Se 0.409 0.590 0.185
Se 0.036 0.400 0.681
Se 0.614 0.979 0.931
Se 0.824 0.723 0.799
Se 0.827 0.722 0.063
Se 0.185 0.563 0.054
Se 0.165 0.581 0.314
Se 0.527 0.291 0.811
Se 0.530 0.289 0.052
Se 0.725 0.481 0.799
Se 0.724 0.481 0.067
Se 0.443 0.834 0.062
Se 0.450 0.828 0.304
Se 0.291 0.194 0.805
Se 0.291 0.192 0.058
Cl 0.983 0.180 0.329
Cl 0.166 0.872 0.414
Cl 0.867 0.048 0.497
Cl 0.910 0.947 0.267
Li has 3 to 5 Se/Cl at 2.26–3.11 Å; La has 7 or 8 Se/Cl at 2.78–3.36 Å; Y has 7 or 8 Se at 2.86–3.32 Å; Ge has 4 Se at 2.27–2.48 Å.
Volume 30.52 Å³/atom. Energy +0.8 meV/atom.
By those neighbours, the Li polyhedra share corners and edges with one another and form isolated groups; the La polyhedra share corners with one another and form isolated groups; the Y polyhedra share faces with one another and form isolated groups; the Ge polyhedra share corners with one another and form chains. All the bonds between cations and anions together form a three-dimensional network.

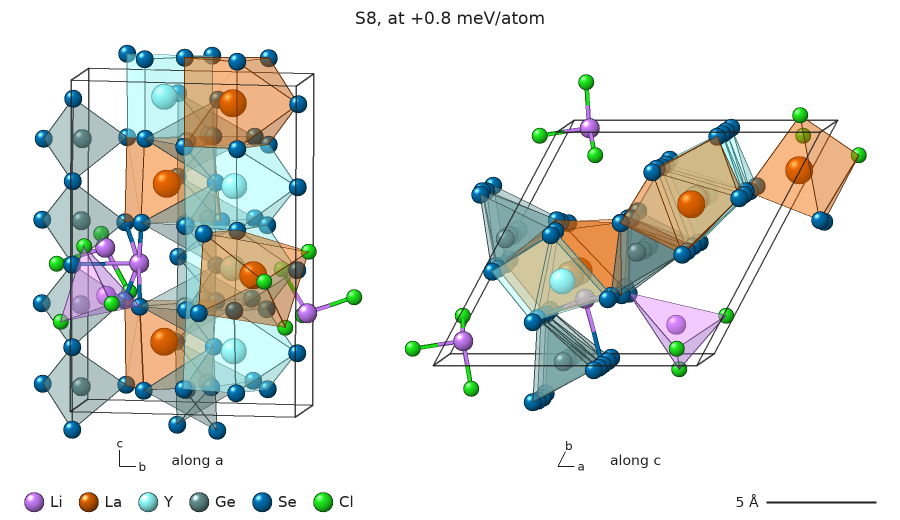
S8, at +0.8 meV/atom, seen along a (left) and along c (right), with its conventional cell outlined. Polyhedra are drawn round Li, La, Y and Ge where four to nine neighbours enclose it.

S9, with 64 atoms in the cell that was calculated:
P1; a 12.031, b 12.060, c 15.136, α 90.2, β 90.2, γ 117.6
Li 0.094 0.843 0.431
Li 0.130 0.172 0.498
Li 0.247 0.582 0.423
Li 0.968 0.915 0.577
La 0.351 0.666 0.659
La 0.802 0.017 0.427
La 0.358 0.674 0.186
La 0.351 0.671 0.922
Y 0.685 0.340 0.674
Y 0.674 0.350 0.422
Y 0.686 0.346 0.172
Y 0.686 0.341 0.923
Ge 0.509 0.985 0.543
Ge 0.523 0.991 0.298
Ge 0.988 0.514 0.550
Ge 0.990 0.519 0.297
Ge 0.464 0.460 0.796
Ge 0.459 0.451 0.546
Ge 0.525 0.989 0.047
Ge 0.522 0.987 0.795
Ge 0.995 0.519 0.049
Ge 0.993 0.517 0.797
Ge 0.459 0.455 0.297
Ge 0.465 0.461 0.048
Se 0.967 0.381 0.173
Se 0.391 0.991 0.416
Se 0.580 0.588 0.922
Se 0.576 0.586 0.669
Se 0.388 0.963 0.173
Se 0.965 0.381 0.423
Se 0.714 0.177 0.300
Se 0.702 0.171 0.542
Se 0.564 0.825 0.537
Se 0.559 0.815 0.792
Se 0.266 0.445 0.298
Se 0.258 0.428 0.545
Se 0.475 0.270 0.291
Se 0.477 0.269 0.552
Se 0.810 0.541 0.552
Se 0.812 0.542 0.798
Se 0.170 0.706 0.306
Se 0.168 0.700 0.541
Se 0.966 0.378 0.674
Se 0.388 0.964 0.921
Se 0.590 0.563 0.423
Se 0.582 0.586 0.174
Se 0.382 0.962 0.672
Se 0.969 0.383 0.923
Se 0.712 0.170 0.796
Se 0.713 0.174 0.049
Se 0.563 0.818 0.050
Se 0.586 0.837 0.301
Se 0.269 0.452 0.794
Se 0.272 0.456 0.051
Se 0.481 0.276 0.797
Se 0.482 0.277 0.046
Se 0.814 0.544 0.047
Se 0.812 0.545 0.297
Se 0.174 0.705 0.792
Se 0.177 0.707 0.053
Cl 0.170 0.005 0.535
Cl 0.873 0.826 0.443
Cl 0.937 0.088 0.585
Cl 0.032 0.135 0.356
Li has 3 or 4 Se/Cl at 2.25–2.92 Å; La has 7 or 8 Se/Cl at 2.68–3.41 Å; Y has 7 or 8 Se at 2.86–3.34 Å; Ge has 4 Se at 2.28–2.47 Å.
Volume 30.40 Å³/atom. Energy +1.3 meV/atom.
By those neighbours, the Li polyhedra share corners and edges with one another and form chains; the La polyhedra share corners and faces with one another and form chains; the Y polyhedra share faces with one another and form chains; the Ge polyhedra share corners with one another and form chains. All the bonds between cations and anions together form a three-dimensional network.

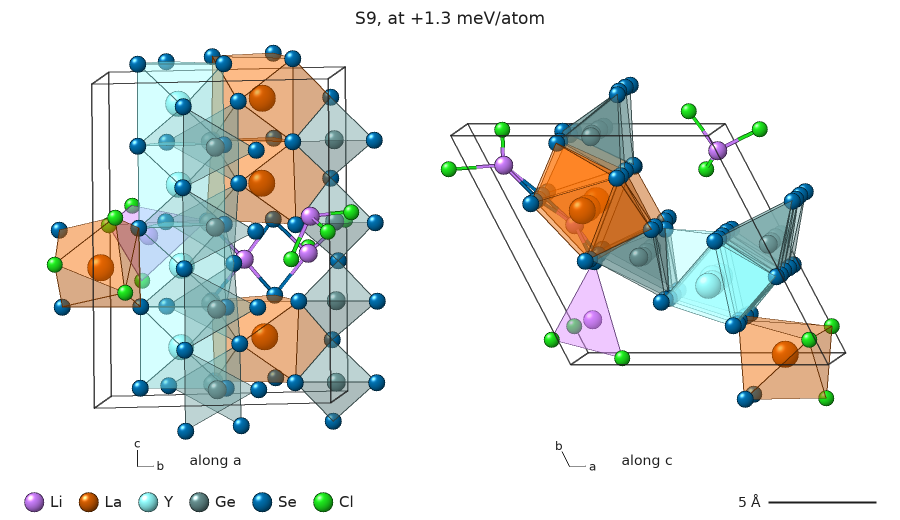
S9, at +1.3 meV/atom, seen along a (left) and along c (right), with its conventional cell outlined. Polyhedra are drawn round Li, La, Y and Ge where four to nine neighbours enclose it.

S10, with 64 atoms in the cell that was calculated:
P1; a 12.021, b 12.083, c 15.166, α 90.2, β 90.2, γ 117.9
Li 0.097 0.841 0.426
Li 0.130 0.170 0.499
Li 0.248 0.583 0.424
Li 0.968 0.906 0.573
La 0.348 0.665 0.662
La 0.660 0.333 0.421
La 0.801 0.014 0.427
La 0.357 0.675 0.183
Y 0.685 0.340 0.676
Y 0.356 0.675 0.922
Y 0.686 0.345 0.169
Y 0.689 0.344 0.923
Ge 0.511 0.984 0.545
Ge 0.527 0.991 0.295
Ge 0.986 0.515 0.550
Ge 0.989 0.520 0.297
Ge 0.467 0.464 0.798
Ge 0.457 0.451 0.548
Ge 0.523 0.989 0.046
Ge 0.520 0.987 0.796
Ge 0.998 0.519 0.047
Ge 0.996 0.516 0.799
Ge 0.457 0.455 0.295
Ge 0.469 0.465 0.046
Se 0.970 0.384 0.173
Se 0.407 0.011 0.416
Se 0.585 0.595 0.922
Se 0.576 0.589 0.670
Se 0.389 0.964 0.173
Se 0.966 0.383 0.423
Se 0.722 0.172 0.292
Se 0.707 0.166 0.551
Se 0.558 0.820 0.536
Se 0.553 0.814 0.797
Se 0.263 0.446 0.296
Se 0.256 0.427 0.546
Se 0.463 0.266 0.280
Se 0.466 0.265 0.563
Se 0.808 0.541 0.554
Se 0.816 0.544 0.799
Se 0.170 0.708 0.305
Se 0.167 0.701 0.542
Se 0.968 0.379 0.673
Se 0.384 0.961 0.921
Se 0.586 0.559 0.423
Se 0.582 0.590 0.174
Se 0.381 0.961 0.671
Se 0.967 0.379 0.923
Se 0.711 0.170 0.798
Se 0.713 0.174 0.047
Se 0.558 0.817 0.045
Se 0.581 0.831 0.302
Se 0.274 0.461 0.801
Se 0.277 0.466 0.044
Se 0.482 0.279 0.800
Se 0.483 0.280 0.043
Se 0.818 0.546 0.047
Se 0.810 0.545 0.294
Se 0.180 0.703 0.799
Se 0.183 0.706 0.045
Cl 0.170 0.001 0.529
Cl 0.871 0.823 0.438
Cl 0.937 0.079 0.586
Cl 0.032 0.136 0.358
Li has 3 to 5 Se/Cl at 2.25–3.11 Å; La has 7 or 8 Se/Cl at 2.68–3.44 Å; Y has 7 or 8 Se at 2.86–3.32 Å; Ge has 4 Se at 2.28–2.47 Å.
Volume 30.41 Å³/atom. Energy +1.4 meV/atom.
By those neighbours, the Li polyhedra share corners and edges with one another and form chains; the La polyhedra share corners and edges with one another and form isolated groups; the Y polyhedra share faces with one another and form isolated groups; the Ge polyhedra share corners with one another and form chains. All the bonds between cations and anions together form a three-dimensional network.

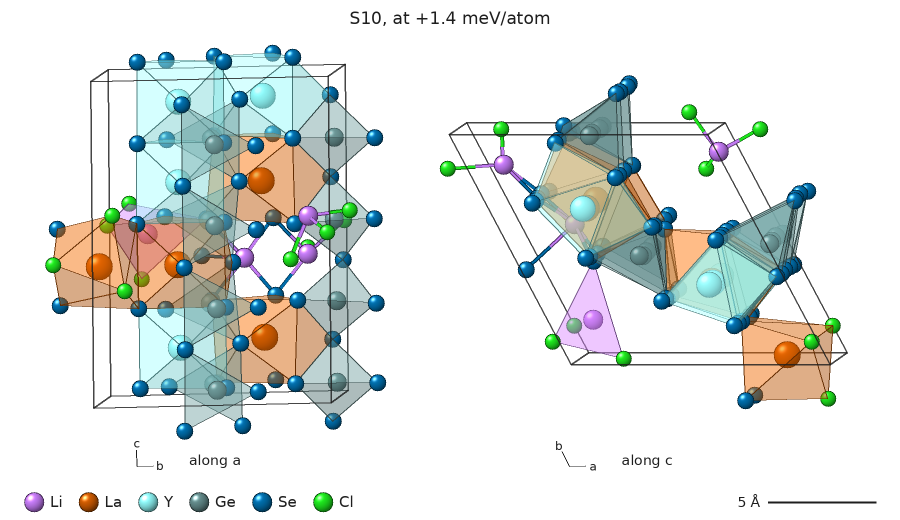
S10, at +1.4 meV/atom, seen along a (left) and along c (right), with its conventional cell outlined. Polyhedra are drawn round Li, La, Y and Ge where four to nine neighbours enclose it.

S11, with 64 atoms in the cell that was calculated:
P1; a 12.026, b 12.047, c 15.154, α 90.2, β 90.2, γ 117.7
Li 0.160 0.907 0.570
Li 0.826 0.868 0.506
Li 0.420 0.757 0.577
Li 0.082 0.027 0.422
La 0.332 0.649 0.339
La 0.984 0.197 0.572
La 0.323 0.641 0.816
La 0.653 0.323 0.829
Y 0.660 0.315 0.326
Y 0.651 0.328 0.576
Y 0.321 0.651 0.078
Y 0.651 0.318 0.080
Ge 0.015 0.489 0.457
Ge 0.011 0.474 0.702
Ge 0.487 0.013 0.450
Ge 0.480 0.010 0.703
Ge 0.539 0.534 0.203
Ge 0.549 0.541 0.454
Ge 0.012 0.476 0.956
Ge 0.014 0.480 0.204
Ge 0.480 0.004 0.953
Ge 0.484 0.006 0.203
Ge 0.548 0.544 0.701
Ge 0.541 0.537 0.956
Se 0.617 0.031 0.827
Se 0.012 0.607 0.584
Se 0.421 0.407 0.079
Se 0.412 0.424 0.331
Se 0.034 0.607 0.827
Se 0.618 0.032 0.577
Se 0.824 0.284 0.697
Se 0.828 0.297 0.457
Se 0.175 0.434 0.461
Se 0.189 0.448 0.201
Se 0.554 0.736 0.705
Se 0.573 0.741 0.453
Se 0.737 0.538 0.699
Se 0.732 0.523 0.447
Se 0.459 0.191 0.448
Se 0.455 0.184 0.205
Se 0.292 0.829 0.695
Se 0.300 0.833 0.458
Se 0.623 0.033 0.326
Se 0.040 0.616 0.079
Se 0.436 0.412 0.577
Se 0.424 0.418 0.827
Se 0.040 0.619 0.329
Se 0.621 0.036 0.077
Se 0.829 0.291 0.203
Se 0.828 0.288 0.958
Se 0.188 0.445 0.957
Se 0.166 0.412 0.701
Se 0.535 0.724 0.198
Se 0.529 0.723 0.957
Se 0.725 0.522 0.207
Se 0.732 0.534 0.962
Se 0.446 0.179 0.958
Se 0.449 0.185 0.696
Se 0.296 0.823 0.203
Se 0.293 0.819 0.952
Cl 0.993 0.828 0.469
Cl 0.175 0.127 0.554
Cl 0.909 0.058 0.416
Cl 0.867 0.970 0.646
Li has 3 to 5 Se/Cl at 2.24–3.05 Å; La has 7 or 8 Se/Cl at 2.68–3.43 Å; Y has 7 or 8 Se at 2.85–3.40 Å; Ge has 4 Se at 2.27–2.47 Å.
Volume 30.38 Å³/atom. Energy +1.5 meV/atom.
By those neighbours, the Li polyhedra share corners and edges with one another and form chains; the La polyhedra share corners with one another and form chains; the Y polyhedra share faces with one another and form isolated groups; the Ge polyhedra share corners with one another and form chains. All the bonds between cations and anions together form a three-dimensional network.

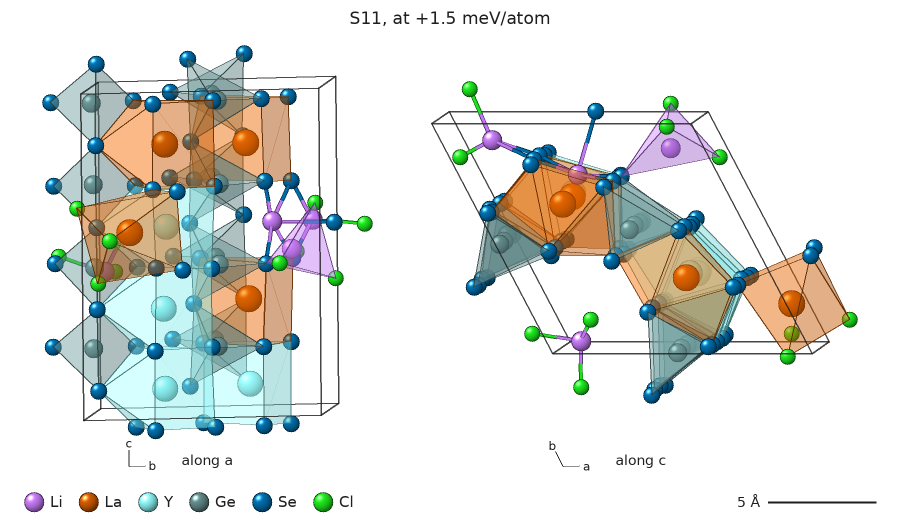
S11, at +1.5 meV/atom, seen along a (left) and along c (right), with its conventional cell outlined. Polyhedra are drawn round Li, La, Y and Ge where four to nine neighbours enclose it.

S14, with 64 atoms in the cell that was calculated:
P1; a 12.055, b 12.089, c 15.174, α 89.9, β 89.4, γ 61.9
Li 0.992 0.813 0.686
Li 0.865 0.181 0.664
Li 0.738 0.595 0.572
Li 0.924 0.974 0.529
La 0.635 0.679 0.334
La 0.333 0.337 0.572
La 0.193 0.023 0.585
La 0.645 0.672 0.814
Y 0.305 0.350 0.320
Y 0.637 0.680 0.073
Y 0.309 0.349 0.828
Y 0.304 0.351 0.074
Ge 0.464 0.995 0.447
Ge 0.484 0.990 0.696
Ge 0.001 0.525 0.448
Ge 0.006 0.516 0.702
Ge 0.523 0.471 0.197
Ge 0.535 0.460 0.445
Ge 0.476 0.993 0.947
Ge 0.471 0.995 0.196
Ge 0.998 0.521 0.950
Ge 0.995 0.524 0.199
Ge 0.535 0.458 0.699
Ge 0.525 0.471 0.949
Se 0.028 0.381 0.827
Se 0.585 0.016 0.565
Se 0.407 0.601 0.073
Se 0.409 0.596 0.325
Se 0.615 0.965 0.821
Se 0.028 0.385 0.576
Se 0.289 0.173 0.705
Se 0.270 0.178 0.444
Se 0.411 0.837 0.454
Se 0.280 0.179 0.199
Se 0.735 0.437 0.696
Se 0.727 0.450 0.447
Se 0.528 0.272 0.714
Se 0.529 0.271 0.430
Se 0.180 0.548 0.445
Se 0.173 0.551 0.198
Se 0.829 0.707 0.694
Se 0.818 0.711 0.456
Se 0.024 0.387 0.324
Se 0.611 0.966 0.072
Se 0.406 0.565 0.574
Se 0.416 0.596 0.821
Se 0.435 0.823 0.196
Se 0.027 0.384 0.075
Se 0.603 0.969 0.323
Se 0.285 0.177 0.950
Se 0.441 0.821 0.949
Se 0.437 0.827 0.687
Se 0.715 0.471 0.195
Se 0.718 0.467 0.952
Se 0.509 0.286 0.194
Se 0.511 0.286 0.951
Se 0.175 0.551 0.950
Se 0.181 0.549 0.705
Se 0.809 0.710 0.196
Se 0.813 0.708 0.951
Cl 0.827 0.009 0.663
Cl 0.126 0.830 0.572
Cl 0.959 0.143 0.507
Cl 0.055 0.089 0.735
Li has 3 or 4 Se/Cl at 2.28–2.94 Å; La has 7 or 8 Se/Cl at 2.70–3.45 Å; Y has 7 or 8 Se at 2.86–3.34 Å; Ge has 4 Se at 2.27–2.49 Å.
Volume 30.47 Å³/atom. Energy +2.1 meV/atom.
By those neighbours, the Li polyhedra share corners and edges with one another and form chains; the La polyhedra share corners and edges with one another and form isolated groups; the Y polyhedra share faces with one another and form isolated groups; the Ge polyhedra share corners with one another and form chains. All the bonds between cations and anions together form a three-dimensional network.

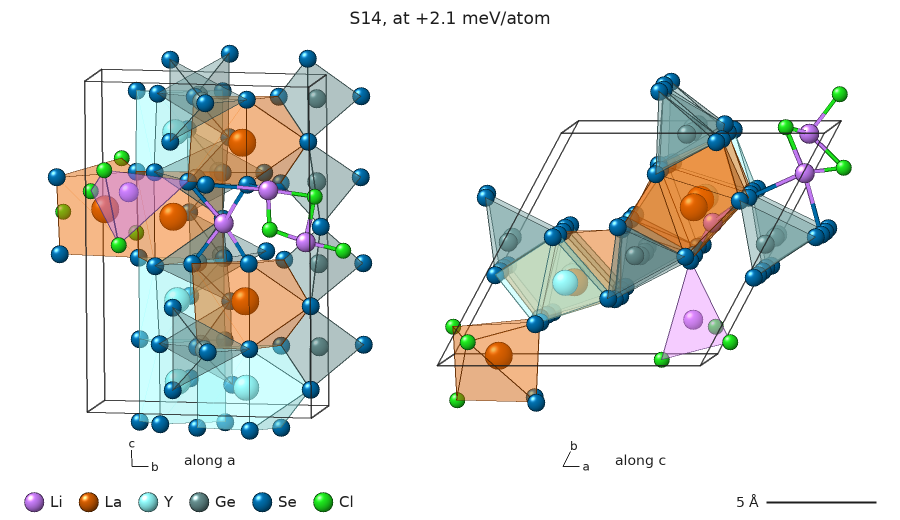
S14, at +2.1 meV/atom, seen along a (left) and along c (right), with its conventional cell outlined. Polyhedra are drawn round Li, La, Y and Ge where four to nine neighbours enclose it.

S23, with 64 atoms in the cell that was calculated:
P1; a 11.979, b 12.172, c 15.171, α 90.0, β 90.1, γ 118.2
Li 0.139 0.936 0.631
Li 0.788 0.866 0.570
Li 0.416 0.752 0.575
Li 0.044 0.980 0.461
La 0.336 0.650 0.338
La 0.675 0.343 0.577
La 0.985 0.205 0.579
La 0.332 0.649 0.816
Y 0.657 0.314 0.323
Y 0.325 0.653 0.077
Y 0.655 0.317 0.831
Y 0.648 0.314 0.077
Ge 0.018 0.480 0.453
Ge 0.015 0.474 0.704
Ge 0.484 0.011 0.449
Ge 0.484 0.013 0.703
Ge 0.540 0.533 0.201
Ge 0.553 0.543 0.451
Ge 0.013 0.480 0.954
Ge 0.014 0.481 0.202
Ge 0.482 0.005 0.951
Ge 0.483 0.006 0.202
Ge 0.550 0.543 0.703
Ge 0.539 0.533 0.953
Se 0.620 0.031 0.827
Se 0.991 0.584 0.580
Se 0.419 0.405 0.077
Se 0.415 0.423 0.329
Se 0.041 0.612 0.825
Se 0.619 0.031 0.577
Se 0.830 0.282 0.711
Se 0.834 0.287 0.445
Se 0.183 0.434 0.461
Se 0.190 0.451 0.200
Se 0.564 0.737 0.700
Se 0.572 0.739 0.453
Se 0.740 0.538 0.718
Se 0.741 0.534 0.434
Se 0.460 0.189 0.448
Se 0.450 0.179 0.203
Se 0.293 0.833 0.696
Se 0.297 0.830 0.457
Se 0.622 0.033 0.325
Se 0.041 0.618 0.077
Se 0.444 0.413 0.576
Se 0.415 0.421 0.825
Se 0.043 0.615 0.330
Se 0.622 0.038 0.076
Se 0.828 0.292 0.199
Se 0.826 0.291 0.954
Se 0.189 0.450 0.955
Se 0.178 0.426 0.697
Se 0.540 0.723 0.197
Se 0.538 0.722 0.956
Se 0.726 0.519 0.200
Se 0.726 0.520 0.954
Se 0.450 0.179 0.950
Se 0.458 0.189 0.704
Se 0.296 0.820 0.202
Se 0.295 0.819 0.952
Cl 0.955 0.819 0.553
Cl 0.174 0.131 0.564
Cl 0.882 0.027 0.446
Cl 0.879 0.010 0.689
Li has 3 to 5 Se/Cl at 2.24–3.10 Å (uncounted ones from 3.10); La has 7 to 9 Se/Cl at 2.68–3.54 Å; Y has 7 or 8 Se at 2.85–3.41 Å; Ge has 4 Se at 2.29–2.46 Å.
Volume 30.45 Å³/atom. Energy +3.0 meV/atom.
By those neighbours, the Li polyhedra share corners and edges with one another and form chains; the La polyhedra share corners and edges with one another and form isolated groups; the Y polyhedra share faces with one another and form isolated groups; the Ge polyhedra share corners with one another and form chains. All the bonds between cations and anions together form a three-dimensional network.

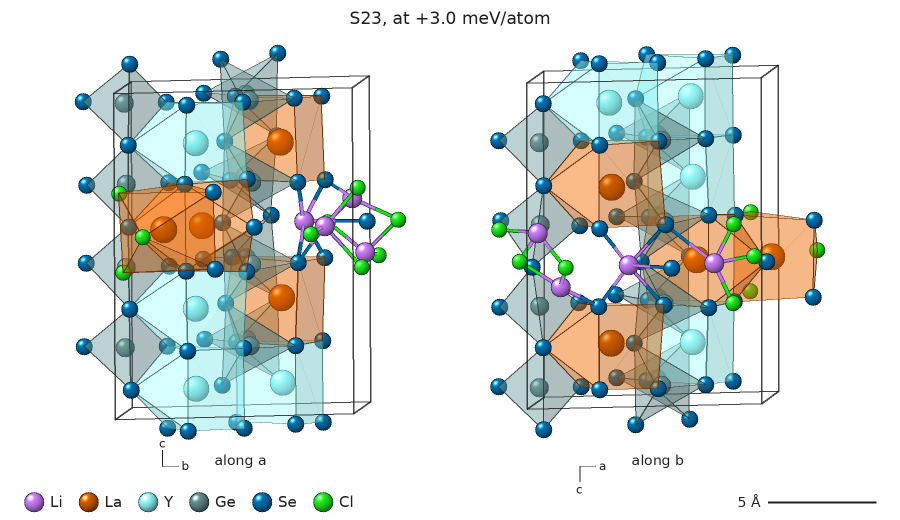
S23, at +3.0 meV/atom, seen along a (left) and along b (right), with its conventional cell outlined. Polyhedra are drawn round La, Y and Ge.

S33, with 64 atoms in the cell that was calculated:
P1; a 11.984, b 12.198, c 15.149, α 89.7, β 89.7, γ 62.0
Li 0.977 0.949 0.337
Li 0.219 0.862 0.454
Li 0.582 0.750 0.425
Li 0.862 0.941 0.508
La 0.672 0.641 0.665
La 0.020 0.197 0.432
La 0.670 0.637 0.189
La 0.349 0.314 0.927
Y 0.347 0.310 0.676
Y 0.348 0.323 0.427
Y 0.678 0.650 0.927
Y 0.347 0.308 0.178
Ge 0.988 0.475 0.548
Ge 0.987 0.469 0.303
Ge 0.518 0.005 0.554
Ge 0.518 0.001 0.300
Ge 0.462 0.529 0.801
Ge 0.455 0.532 0.550
Ge 0.987 0.471 0.052
Ge 0.988 0.472 0.801
Ge 0.520 0.998 0.053
Ge 0.521 0.999 0.801
Ge 0.453 0.532 0.302
Ge 0.461 0.527 0.052
Se 0.379 0.028 0.177
Se 0.984 0.596 0.423
Se 0.576 0.398 0.926
Se 0.588 0.415 0.674
Se 0.960 0.604 0.179
Se 0.384 0.019 0.429
Se 0.179 0.282 0.307
Se 0.178 0.286 0.549
Se 0.830 0.418 0.549
Se 0.809 0.446 0.805
Se 0.436 0.726 0.302
Se 0.437 0.728 0.551
Se 0.267 0.517 0.298
Se 0.269 0.517 0.556
Se 0.546 0.180 0.551
Se 0.556 0.171 0.795
Se 0.704 0.820 0.307
Se 0.709 0.827 0.546
Se 0.381 0.026 0.678
Se 0.967 0.605 0.926
Se 0.565 0.401 0.426
Se 0.586 0.412 0.179
Se 0.961 0.608 0.673
Se 0.384 0.027 0.927
Se 0.171 0.283 0.796
Se 0.171 0.282 0.059
Se 0.809 0.444 0.047
Se 0.832 0.410 0.304
Se 0.466 0.716 0.806
Se 0.466 0.714 0.047
Se 0.272 0.523 0.794
Se 0.271 0.521 0.060
Se 0.556 0.169 0.059
Se 0.545 0.178 0.303
Se 0.708 0.814 0.801
Se 0.706 0.812 0.053
Cl 0.055 0.811 0.448
Cl 0.834 0.118 0.421
Cl 0.121 0.023 0.559
Cl 0.132 0.003 0.313
Li has 3 to 5 Se/Cl at 2.25–3.02 Å; La has 7 or 8 Se/Cl at 2.69–3.36 Å; Y has 7 Se at 2.86–3.29 Å; Ge has 4 Se at 2.28–2.46 Å.
Volume 30.54 Å³/atom. Energy +3.2 meV/atom.
By those neighbours, the Li polyhedra share corners and edges with one another and form chains; the La polyhedra share corners with one another and form isolated groups; the Y polyhedra share faces with one another and form isolated groups; the Ge polyhedra share corners with one another and form chains. All the bonds between cations and anions together form a three-dimensional network.

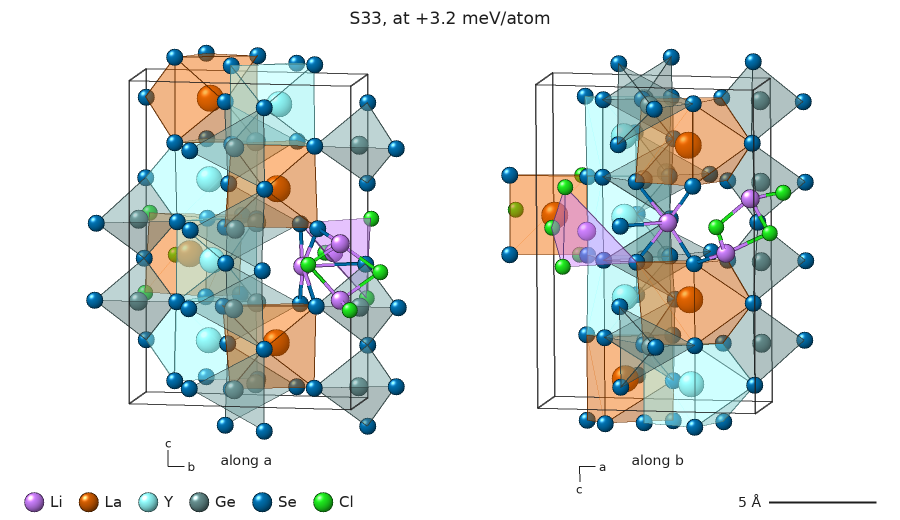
S33, at +3.2 meV/atom, seen along a (left) and along b (right), with its conventional cell outlined. Polyhedra are drawn round Li, La, Y and Ge where four to nine neighbours enclose it.

S647, with 48 atoms in the cell that was calculated:
P1; a 11.510, b 12.257, c 12.510, α 119.2, β 107.8, γ 90.0
Li 0.713 0.026 0.155
Li 0.007 0.071 0.034
Li 0.339 0.079 0.032
La 0.057 0.343 0.665
La 0.605 0.671 0.317
La 0.941 0.671 0.317
Y 0.276 0.678 0.324
Y 0.389 0.344 0.657
Y 0.717 0.344 0.656
Ge 0.997 0.454 0.991
Ge 0.155 0.990 0.456
Ge 0.842 0.526 0.527
Ge 0.332 0.454 0.991
Ge 0.486 0.991 0.458
Ge 0.178 0.524 0.525
Ge 0.664 0.455 0.990
Ge 0.820 0.991 0.458
Ge 0.508 0.523 0.524
Se 0.073 0.458 0.187
Se 0.091 0.812 0.249
Se 0.184 0.715 0.531
Se 0.904 0.552 0.733
Se 0.920 0.264 0.796
Se 0.811 0.177 0.451
Se 0.162 0.572 0.981
Se 0.357 0.963 0.570
Se 0.972 0.390 0.413
Se 0.387 0.458 0.187
Se 0.410 0.813 0.250
Se 0.505 0.715 0.531
Se 0.253 0.553 0.733
Se 0.279 0.263 0.797
Se 0.159 0.176 0.451
Se 0.501 0.584 0.001
Se 0.691 0.966 0.570
Se 0.306 0.385 0.413
Se 0.727 0.446 0.178
Se 0.750 0.819 0.247
Se 0.847 0.718 0.536
Se 0.578 0.547 0.730
Se 0.597 0.269 0.788
Se 0.486 0.178 0.455
Se 0.835 0.584 0.001
Se 0.025 0.973 0.572
Se 0.638 0.388 0.411
Cl 0.149 0.111 0.969
Cl 0.514 0.031 0.113
Cl 0.889 0.025 0.118
Li has 2 Cl at 2.17–2.21 Å; La has 8 Se at 3.00–3.38 Å; Y has 7 Se at 2.88–3.23 Å; Ge has 4 Se at 2.30–2.45 Å.
Volume 30.06 Å³/atom. Energy +14.1 meV/atom.
By those neighbours, the Li polyhedra share corners with one another and form chains; the La polyhedra share faces with one another and form isolated groups; the Y polyhedra share faces with one another and form isolated groups; the Ge polyhedra share corners with one another and form chains. All the bonds between cations and anions together form chains and a three-dimensional network.

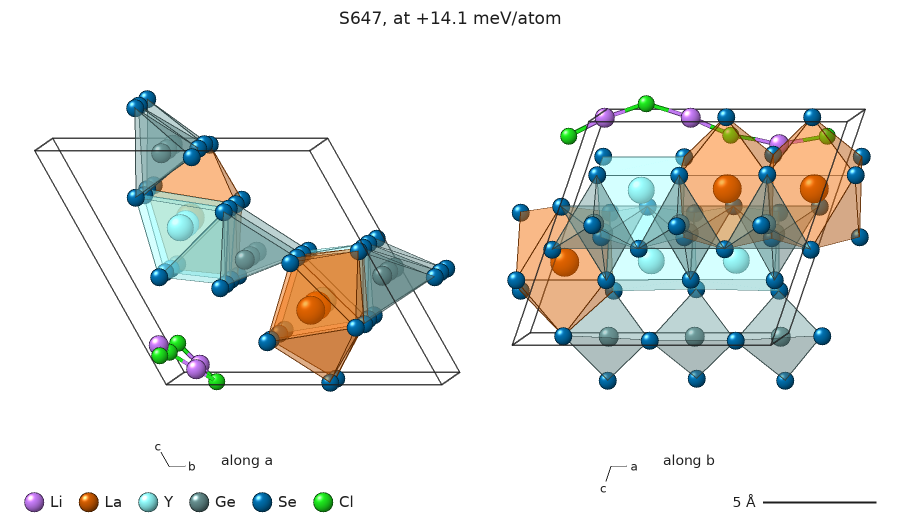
S647, at +14.1 meV/atom, seen along a (left) and along b (right), with its conventional cell outlined. Polyhedra are drawn round La, Y and Ge.

S800, with 48 atoms in the cell that was calculated:
P1; a 11.520, b 11.887, c 11.894, α 117.9, β 90.0, γ 90.0
Li 0.145 0.009 0.952
Li 0.476 0.106 0.961
Li 0.811 0.934 0.884
La 0.313 0.645 0.330
La 0.311 0.319 0.658
La 0.648 0.318 0.655
Y 0.649 0.646 0.324
Y 0.978 0.644 0.324
Y 0.980 0.314 0.653
Ge 0.145 0.000 0.476
Ge 0.144 0.463 0.011
Ge 0.142 0.539 0.551
Ge 0.481 0.999 0.473
Ge 0.481 0.464 0.014
Ge 0.482 0.541 0.552
Ge 0.813 0.999 0.476
Ge 0.815 0.466 0.011
Ge 0.815 0.537 0.548
Se 0.313 0.597 0.032
Se 0.314 0.019 0.609
Se 0.313 0.419 0.429
Se 0.138 0.273 0.824
Se 0.136 0.729 0.542
Se 0.138 0.436 0.191
Se 0.141 0.179 0.446
Se 0.138 0.532 0.741
Se 0.139 0.815 0.285
Se 0.646 0.601 0.034
Se 0.647 0.023 0.611
Se 0.647 0.411 0.430
Se 0.481 0.270 0.831
Se 0.491 0.729 0.542
Se 0.488 0.435 0.193
Se 0.478 0.175 0.439
Se 0.480 0.543 0.746
Se 0.487 0.812 0.283
Se 0.980 0.605 0.038
Se 0.979 0.027 0.615
Se 0.980 0.411 0.425
Se 0.820 0.275 0.826
Se 0.813 0.724 0.533
Se 0.812 0.442 0.193
Se 0.820 0.177 0.444
Se 0.822 0.534 0.740
Se 0.814 0.811 0.286
Cl 0.296 0.130 0.031
Cl 0.627 0.978 0.892
Cl 0.994 0.884 0.878
Li has 2 Cl at 2.17–2.20 Å; La has 8 Se at 3.01–3.45 Å; Y has 7 or 8 Se at 2.89–3.41 Å (uncounted ones from 3.50); Ge has 4 Se at 2.30–2.46 Å.
Volume 30.00 Å³/atom. Energy +15.0 meV/atom.
By those neighbours, the Li polyhedra share corners with one another and form chains; the La polyhedra share corners and faces with one another and form isolated groups; the Y polyhedra share faces with one another and form isolated groups; the Ge polyhedra share corners with one another and form chains. All the bonds between cations and anions together form chains and a three-dimensional network.

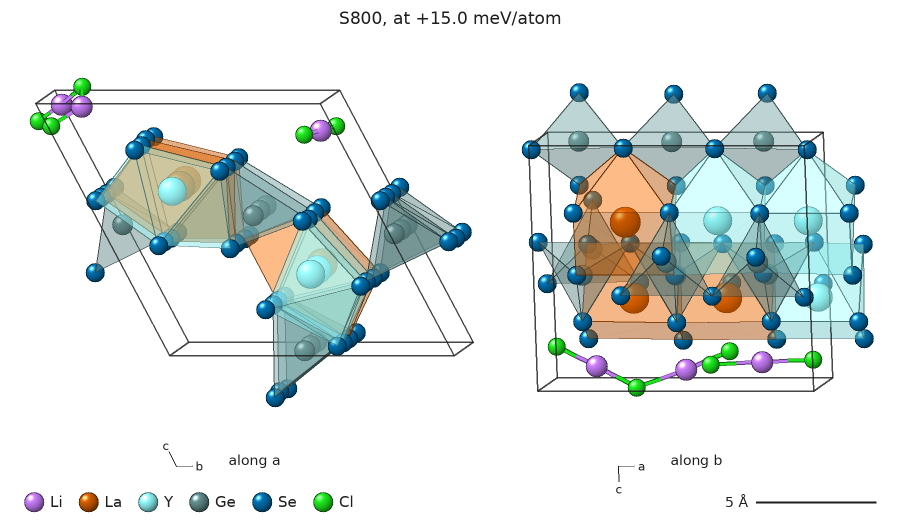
S800, at +15.0 meV/atom, seen along a (left) and along b (right), with its conventional cell outlined. Polyhedra are drawn round La, Y and Ge.

S893, with 48 atoms in the cell that was calculated:
P1; a 11.510, b 12.516, c 12.559, α 109.3, β 107.8, γ 107.8
Li 0.297 0.905 0.936
Li 0.641 0.989 0.878
Li 0.982 0.934 0.957
La 0.327 0.330 0.661
La 0.323 0.654 0.330
La 0.662 0.656 0.332
Y 0.659 0.321 0.660
Y 0.988 0.321 0.659
Y 0.990 0.651 0.327
Ge 0.532 0.546 0.550
Ge 0.662 0.010 0.480
Ge 0.324 0.474 0.013
Ge 0.861 0.541 0.545
Ge 0.995 0.010 0.482
Ge 0.663 0.477 0.013
Ge 0.190 0.545 0.547
Ge 0.327 0.009 0.483
Ge 0.994 0.480 0.012
Se 0.603 0.541 0.739
Se 0.536 0.830 0.287
Se 0.543 0.286 0.829
Se 0.373 0.438 0.186
Se 0.594 0.741 0.555
Se 0.385 0.187 0.453
Se 0.215 0.037 0.620
Se 0.216 0.615 0.037
Se 0.282 0.423 0.429
Se 0.917 0.528 0.731
Se 0.877 0.825 0.291
Se 0.869 0.288 0.826
Se 0.715 0.446 0.189
Se 0.933 0.736 0.547
Se 0.714 0.193 0.458
Se 0.549 0.034 0.617
Se 0.544 0.609 0.032
Se 0.612 0.426 0.419
Se 0.245 0.542 0.738
Se 0.195 0.825 0.292
Se 0.193 0.284 0.827
Se 0.035 0.444 0.186
Se 0.249 0.736 0.542
Se 0.036 0.188 0.451
Se 0.880 0.031 0.616
Se 0.883 0.618 0.041
Se 0.944 0.421 0.417
Cl 0.846 0.016 0.906
Cl 0.138 0.869 0.997
Cl 0.453 0.989 0.885
Li has 2 Cl at 2.17–2.18 Å; La has 8 Se at 3.01–3.47 Å; Y has 7 or 8 Se at 2.87–3.37 Å; Ge has 4 Se at 2.30–2.46 Å.
Volume 30.20 Å³/atom. Energy +16.6 meV/atom.
By those neighbours, the Li polyhedra share corners with one another and form chains; the La polyhedra share corners and faces with one another and form isolated groups; the Y polyhedra share faces with one another and form isolated groups; the Ge polyhedra share corners with one another and form chains. All the bonds between cations and anions together form chains and a three-dimensional network.

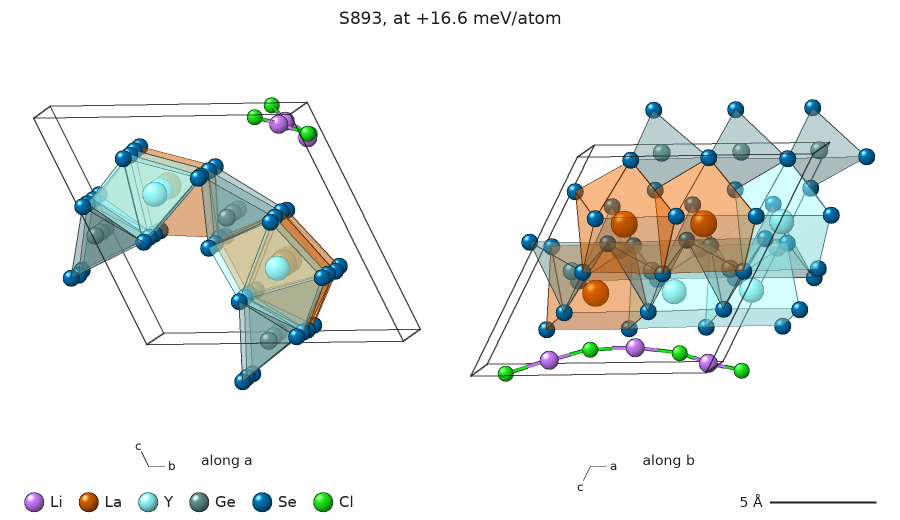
S893, at +16.6 meV/atom, seen along a (left) and along b (right), with its conventional cell outlined. Polyhedra are drawn round La, Y and Ge.

The lowest state's formation energy from the elements is -1.087 eV per atom. It lies at +69.7 meV/atom against the lowest mixture of the competing phases that were tried. At 0 K in this potential, LiLaYGe3Se9Cl is unstable against decomposition into LaCl3, LiCl, GeSe2, LaY3Se6 and LiLa3GeSe7. In this potential, at 100, 200, 300, 450 and 600 K LiLaYGe3Se9Cl is unstable, and would split into GeSe2, LaCl3, LaY3Se6, LiCl and LiLa3GeSe7; at 750 and 900 K it is unstable, and would split into GeSe2, La6Ge3Se14, LaSe2, LaY3Se6 and LiCl.
